# Inelastic neutron scattering: Ti6Sn2PbBr36, polymorph F1

The nominal charges in Ti6Sn2PbBr36 are Ti +4, Sn +4, Pb +4 and Br -1.

The phonons here are calculated in the learned interatomic potential that was used for the structure search.

A neutron that creates a phonon loses that phonon's energy, so the scattering at each momentum transfer Q maps the spectrum. For one mode of angular frequency ω and eigenvector e, the strength is |Σ b·exp(−Q·U·Q/2)·(Q·e)/√m|²·(n + 1)·ħ/(2ω). Σ runs over the primitive cell's N atoms, b is the natural element's coherent scattering length in pymatgen's table, U the atom's mean square displacement, m its mass and n the mode's occupation. The dynamical matrix is taken at Q with the atoms' positions in its phases, so e already holds the phase factor through which the atoms interfere. S(Q, E) is the sum of the strengths in an energy bin, averaged over the directions of Q, and divided by N and by the bin's width. Modes under 0.1 THz are left out.

Polymorph F1 is an ensemble of orderings. This covers ordering F1-10 (P1, 45 atoms), ordering F1-1 (I222, 45 atoms), ordering F1-18 (P1, 45 atoms) and ordering F1-24 (P1, 45 atoms), which stand for 51%, 25%, 13% and 11% of its weight at 300 K, each for itself and for any uncalculated orderings that are assigned to it.

## Ordering F1-10

The phonons are the learned potential's, from a supercell of 1260 atoms. In each of 40 shells of Q, 0.25 1/Å thick, 100 vectors were drawn at random. The table gives S(Q, E) in thousandths of fm² per meV and atom, averaged over ranges of Q in 1/Å. Empty rows are skipped. Below the optical modes the scattering comes from few of the vectors, and is the least sure. Warming fills the low modes, but its thermal factor also weakens every one-phonon line, so the warm spectrum can lie under the cold one at high energies.

| Energy (meV) | 20 K, Q 0 to 2 | 20 K, Q 2 to 4 | 20 K, Q 4 to 6 | 20 K, Q 6 to 8 | 20 K, Q 8 to 10 | 300 K, Q 2 to 10 |
| --- | --- | --- | --- | --- | --- | --- |
| 0.0 to 1.3 | 4.2 | 20.8 | 129.7 | 290.5 | 411.7 | 411.3 |
| 1.3 to 2.6 | 8.7 | 115.9 | 227.4 | 456.0 | 873.5 | 659.2 |
| 2.6 to 3.9 | 26.6 | 250.6 | 621.2 | 977.5 | 1489.5 | 1150.7 |
| 3.9 to 5.2 | 36.5 | 255.3 | 592.5 | 1072.3 | 1533.6 | 909.5 |
| 5.2 to 6.6 | 30.5 | 199.6 | 499.2 | 861.3 | 1214.8 | 604.7 |
| 6.6 to 7.9 | 3.0 | 18.0 | 52.6 | 83.4 | 108.7 | 53.6 |
| 7.9 to 9.2 | 7.3 | 51.0 | 130.1 | 231.5 | 314.3 | 113.8 |
| 9.2 to 10.5 | 12.5 | 81.4 | 216.9 | 377.3 | 514.5 | 166.2 |
| 10.5 to 11.8 | 21.5 | 113.3 | 316.9 | 547.1 | 735.7 | 241.8 |
| 23.6 to 24.9 | 0.3 | 2.4 | 6.7 | 10.6 | 16.5 | 3.2 |
| 26.2 to 27.5 | 0.6 | 4.1 | 11.8 | 20.2 | 27.5 | 5.6 |
| 28.8 to 30.1 | 3.4 | 16.8 | 45.8 | 87.5 | 118.9 | 21.5 |
| 34.1 to 35.4 | 2.0 | 7.3 | 21.4 | 41.6 | 58.0 | 10.4 |
| 47.2 to 48.5 | 0.4 | 7.8 | 15.6 | 27.8 | 45.7 | 7.2 |
| 48.5 to 49.8 | 0.3 | 6.3 | 12.2 | 21.6 | 35.8 | 5.7 |
| 49.8 to 51.1 | 0.1 | 1.5 | 3.3 | 5.1 | 8.7 | 1.4 |

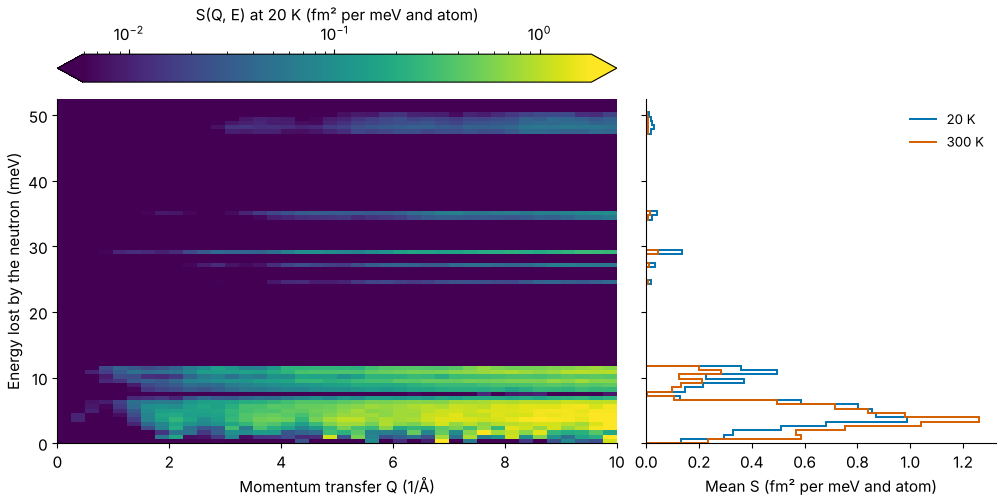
The coherent one-phonon scattering by a powder of ordering F1-10 at 20 K (left, on a logarithmic scale), and its mean over Q from 2 to 10 1/Å at two temperatures (right). The speckle comes from sampling 100 vectors in each shell of Q.

These are the peaks of the mean spectrum at 20 K. A peak is a bin, 0.66 meV wide, that stands over three combined standard errors above the dip between it and any higher one. The search starts after the first bin that lies wholly above 0.1 THz, and at most the ten highest are listed.

| Energy (meV) | THz | S (fm² per meV and atom) | Standard error of S over ten batches of directions |
| --- | --- | --- | --- |
| 3.6 | 0.87 | 0.9874 | ±0.0289 |
| 9.5 | 2.30 | 0.3698 | ±0.0038 |
| 10.8 | 2.61 | 0.4964 | ±0.0053 |
| 24.6 | 5.94 | 0.0181 | ±0.0003 |
| 27.2 | 6.58 | 0.0318 | ±0.0006 |
| 29.2 | 7.05 | 0.1345 | ±0.0013 |
| 35.1 | 8.48 | 0.0427 | ±0.0007 |
| 48.2 | 11.65 | 0.0285 | ±0.0004 |

## Ordering F1-1

The phonons are the learned potential's, from a supercell of 1260 atoms. In each of 40 shells of Q, 0.25 1/Å thick, 100 vectors were drawn at random. The table gives S(Q, E) in thousandths of fm² per meV and atom, averaged over ranges of Q in 1/Å. Empty rows are skipped. Below the optical modes the scattering comes from few of the vectors, and is the least sure. Warming fills the low modes, but its thermal factor also weakens every one-phonon line, so the warm spectrum can lie under the cold one at high energies.

| Energy (meV) | 20 K, Q 0 to 2 | 20 K, Q 2 to 4 | 20 K, Q 4 to 6 | 20 K, Q 6 to 8 | 20 K, Q 8 to 10 | 300 K, Q 2 to 10 |
| --- | --- | --- | --- | --- | --- | --- |
| 0.0 to 1.3 | 9.5 | 56.6 | 101.5 | 196.9 | 265.2 | 397.3 |
| 1.3 to 2.6 | 15.7 | 134.7 | 221.2 | 510.9 | 647.1 | 686.1 |
| 2.6 to 3.9 | 31.3 | 249.0 | 560.5 | 1050.2 | 1393.1 | 1122.0 |
| 3.9 to 5.3 | 36.2 | 239.0 | 593.9 | 1038.1 | 1496.0 | 890.4 |
| 5.3 to 6.6 | 30.4 | 205.8 | 544.9 | 879.4 | 1287.8 | 641.7 |
| 6.6 to 7.9 | 3.2 | 20.3 | 51.7 | 91.0 | 134.8 | 54.5 |
| 7.9 to 9.2 | 6.8 | 51.9 | 127.7 | 220.1 | 312.8 | 110.0 |
| 9.2 to 10.5 | 11.0 | 75.8 | 202.5 | 340.7 | 480.0 | 153.8 |
| 10.5 to 11.8 | 21.0 | 111.6 | 312.9 | 545.5 | 763.4 | 245.6 |
| 23.6 to 25.0 | 0.3 | 2.4 | 6.4 | 11.2 | 16.3 | 3.1 |
| 26.3 to 27.6 | 0.6 | 4.1 | 11.5 | 20.9 | 29.7 | 5.4 |
| 27.6 to 28.9 | 0.4 | 1.8 | 4.7 | 9.3 | 13.1 | 2.3 |
| 28.9 to 30.2 | 2.9 | 14.7 | 40.8 | 77.4 | 108.5 | 19.5 |
| 34.1 to 35.5 | 2.0 | 7.0 | 20.6 | 39.6 | 53.6 | 9.5 |
| 46.0 to 47.3 | 0.0 | 0.0 | 0.0 | 0.0 | 0.0 | 0.0 |
| 47.3 to 48.6 | 0.4 | 8.1 | 16.9 | 29.6 | 47.0 | 8.0 |
| 48.6 to 49.9 | 0.4 | 7.0 | 14.6 | 24.6 | 43.7 | 6.8 |
| 49.9 to 51.2 | 0.0 | 0.8 | 1.4 | 2.7 | 3.1 | 0.7 |

These are the peaks of the mean spectrum at 20 K. A peak is a bin, 0.66 meV wide, that stands over three combined standard errors above the dip between it and any higher one. The search starts after the first bin that lies wholly above 0.1 THz, and at most the ten highest are listed.

| Energy (meV) | THz | S (fm² per meV and atom) | Standard error of S over ten batches of directions |
| --- | --- | --- | --- |
| 3.6 | 0.87 | 0.9172 | ±0.0284 |
| 9.5 | 2.30 | 0.3319 | ±0.0057 |
| 10.8 | 2.62 | 0.5494 | ±0.0054 |
| 24.6 | 5.95 | 0.0181 | ±0.0002 |
| 27.2 | 6.59 | 0.0332 | ±0.0005 |
| 29.2 | 7.07 | 0.1207 | ±0.0014 |
| 35.1 | 8.49 | 0.0400 | ±0.0004 |
| 47.6 | 11.51 | 0.0281 | ±0.0006 |
| 48.9 | 11.83 | 0.0256 | ±0.0005 |

## Ordering F1-18

The phonons are the learned potential's, from a supercell of 1260 atoms. In each of 40 shells of Q, 0.25 1/Å thick, 100 vectors were drawn at random. The table gives S(Q, E) in thousandths of fm² per meV and atom, averaged over ranges of Q in 1/Å. Empty rows are skipped. Below the optical modes the scattering comes from few of the vectors, and is the least sure. Warming fills the low modes, but its thermal factor also weakens every one-phonon line, so the warm spectrum can lie under the cold one at high energies.

| Energy (meV) | 20 K, Q 0 to 2 | 20 K, Q 2 to 4 | 20 K, Q 4 to 6 | 20 K, Q 6 to 8 | 20 K, Q 8 to 10 | 300 K, Q 2 to 10 |
| --- | --- | --- | --- | --- | --- | --- |
| 0.0 to 1.3 | 1.1 | 18.3 | 124.2 | 320.0 | 390.0 | 399.9 |
| 1.3 to 2.6 | 11.6 | 119.2 | 236.5 | 438.1 | 904.3 | 667.0 |
| 2.6 to 3.9 | 27.0 | 252.2 | 627.6 | 991.1 | 1480.5 | 1152.8 |
| 3.9 to 5.2 | 37.0 | 258.0 | 592.0 | 1086.3 | 1555.5 | 913.0 |
| 5.2 to 6.6 | 31.0 | 201.7 | 511.0 | 874.7 | 1229.7 | 608.1 |
| 6.6 to 7.9 | 2.0 | 12.6 | 35.8 | 59.0 | 77.6 | 37.8 |
| 7.9 to 9.2 | 8.0 | 56.0 | 142.1 | 253.1 | 340.5 | 124.8 |
| 9.2 to 10.5 | 11.9 | 75.4 | 203.0 | 349.8 | 484.3 | 153.0 |
| 10.5 to 11.8 | 21.5 | 114.6 | 320.2 | 555.0 | 743.4 | 242.2 |
| 23.6 to 24.9 | 0.3 | 2.3 | 6.5 | 10.4 | 16.2 | 3.1 |
| 24.9 to 26.2 | 0.0 | 0.0 | 0.1 | 0.1 | 0.1 | 0.0 |
| 26.2 to 27.5 | 0.6 | 4.2 | 11.7 | 20.0 | 28.0 | 5.5 |
| 28.8 to 30.2 | 3.3 | 16.8 | 45.8 | 87.5 | 118.6 | 21.5 |
| 34.1 to 35.4 | 2.0 | 7.3 | 21.3 | 41.5 | 57.6 | 10.2 |
| 47.2 to 48.5 | 0.4 | 8.0 | 16.3 | 28.4 | 46.8 | 7.4 |
| 48.5 to 49.8 | 0.3 | 6.0 | 11.5 | 20.3 | 34.0 | 5.3 |
| 49.8 to 51.1 | 0.1 | 1.7 | 3.3 | 5.7 | 9.2 | 1.5 |

These are the peaks of the mean spectrum at 20 K. A peak is a bin, 0.66 meV wide, that stands over three combined standard errors above the dip between it and any higher one. The search starts after the first bin that lies wholly above 0.1 THz, and at most the ten highest are listed.

| Energy (meV) | THz | S (fm² per meV and atom) | Standard error of S over ten batches of directions |
| --- | --- | --- | --- |
| 3.6 | 0.87 | 0.9963 | ±0.0315 |
| 9.5 | 2.30 | 0.3392 | ±0.0041 |
| 10.8 | 2.62 | 0.5322 | ±0.0049 |
| 24.6 | 5.94 | 0.0177 | ±0.0003 |
| 27.2 | 6.58 | 0.0320 | ±0.0006 |
| 29.2 | 7.05 | 0.1344 | ±0.0012 |
| 35.1 | 8.48 | 0.0419 | ±0.0007 |
| 48.2 | 11.65 | 0.0299 | ±0.0003 |

## Ordering F1-24

The phonons are the learned potential's, from a supercell of 1260 atoms. In each of 40 shells of Q, 0.25 1/Å thick, 100 vectors were drawn at random. The table gives S(Q, E) in thousandths of fm² per meV and atom, averaged over ranges of Q in 1/Å. Empty rows are skipped. Below the optical modes the scattering comes from few of the vectors, and is the least sure. Warming fills the low modes, but its thermal factor also weakens every one-phonon line, so the warm spectrum can lie under the cold one at high energies.

| Energy (meV) | 20 K, Q 0 to 2 | 20 K, Q 2 to 4 | 20 K, Q 4 to 6 | 20 K, Q 6 to 8 | 20 K, Q 8 to 10 | 300 K, Q 2 to 10 |
| --- | --- | --- | --- | --- | --- | --- |
| 0.0 to 1.3 | 5.2 | 18.6 | 158.4 | 377.0 | 367.6 | 457.8 |
| 1.3 to 2.6 | 9.6 | 125.6 | 239.1 | 421.7 | 873.0 | 667.0 |
| 2.6 to 3.9 | 24.8 | 242.9 | 627.7 | 994.2 | 1511.3 | 1134.9 |
| 3.9 to 5.2 | 37.9 | 259.8 | 589.9 | 1085.5 | 1565.5 | 903.1 |
| 5.2 to 6.6 | 30.6 | 200.7 | 519.1 | 872.2 | 1227.8 | 607.3 |
| 6.6 to 7.9 | 3.2 | 19.7 | 50.3 | 90.9 | 128.7 | 52.7 |
| 7.9 to 9.2 | 6.4 | 45.9 | 112.6 | 201.9 | 275.4 | 98.7 |
| 9.2 to 10.5 | 12.8 | 83.0 | 219.9 | 385.5 | 518.5 | 166.6 |
| 10.5 to 11.8 | 21.2 | 109.9 | 311.4 | 532.8 | 719.8 | 232.0 |
| 23.6 to 24.9 | 0.3 | 2.4 | 6.6 | 10.6 | 16.6 | 3.2 |
| 26.2 to 27.5 | 0.6 | 4.1 | 11.7 | 20.1 | 27.9 | 5.4 |
| 27.5 to 28.9 | 0.1 | 0.2 | 0.5 | 1.1 | 1.9 | 0.3 |
| 28.9 to 30.2 | 3.3 | 16.5 | 45.2 | 86.0 | 116.3 | 21.0 |
| 34.1 to 35.4 | 2.0 | 7.3 | 21.3 | 41.3 | 57.5 | 10.1 |
| 47.2 to 48.5 | 0.4 | 8.3 | 16.7 | 28.3 | 48.0 | 7.5 |
| 48.5 to 49.8 | 0.3 | 6.4 | 12.5 | 22.4 | 36.6 | 5.7 |
| 49.8 to 51.2 | 0.1 | 1.0 | 1.9 | 3.8 | 5.5 | 0.9 |

These are the peaks of the mean spectrum at 20 K. A peak is a bin, 0.66 meV wide, that stands over three combined standard errors above the dip between it and any higher one. The search starts after the first bin that lies wholly above 0.1 THz, and at most the ten highest are listed.

| Energy (meV) | THz | S (fm² per meV and atom) | Standard error of S over ten batches of directions |
| --- | --- | --- | --- |
| 3.6 | 0.87 | 0.9816 | ±0.0202 |
| 9.5 | 2.30 | 0.3661 | ±0.0042 |
| 10.8 | 2.62 | 0.4939 | ±0.0058 |
| 24.6 | 5.95 | 0.0181 | ±0.0003 |
| 27.2 | 6.58 | 0.0319 | ±0.0006 |
| 29.2 | 7.06 | 0.1321 | ±0.0013 |
| 35.1 | 8.48 | 0.0419 | ±0.0007 |
| 48.2 | 11.66 | 0.0293 | ±0.0003 |
| 49.5 | 11.97 | 0.0211 | ±0.0004 |

## Limits

As a test, six supercells were drawn from the harmonic phonons' own distribution of displacements, with zero-point motion. This is the rms force that the harmonic constants miss in them, as a share of the whole, at the first of 100, 300 and 600 K where it passes 40%. The test's supercell is smaller than the phonons', and has harmonic constants of its own. A large share need not shift an element's mean frequency much.

| T (K) | All atoms of ordering F1-10 | Ti | Br | Sn | Pb |
| --- | --- | --- | --- | --- | --- |
| 300 | 36% | 29% | 41% | 25% | 26% |
| 600 | 50% | 39% | 56% | 39% | 42% |

| T (K) | All atoms of ordering F1-1 | Ti | Br | Sn | Pb |
| --- | --- | --- | --- | --- | --- |
| 300 | 35% | 27% | 40% | 31% | 27% |
| 600 | 50% | 41% | 55% | 37% | 36% |

| T (K) | All atoms of ordering F1-18 | Ti | Br | Sn | Pb |
| --- | --- | --- | --- | --- | --- |
| 300 | 37% | 29% | 42% | 28% | 26% |
| 600 | 50% | 41% | 54% | 44% | 40% |

| T (K) | All atoms of ordering F1-24 | Sn | Br | Ti | Pb |
| --- | --- | --- | --- | --- | --- |
| 600 | 50% | 42% | 55% | 41% | 45% |

The bars cover the sampling alone. Incoherent scattering, absorption, scattering by several phonons and the modes' widths are left out, as is which Q and E an instrument can reach. With the force constants interpolated between the supercell's own wave vectors, ordering F1-1 has imaginary modes down to 0.01i THz, which are left out of any sum that meets them. They may be artefacts of that interpolation. In ordering F1-10 50% of the rms force at 600 K isn't harmonic, so its values at that temperature and above are rough. For Br in ordering F1-10 41% of the rms force isn't harmonic at 300 K, so that element's motion is rough from there. In ordering F1-1 50% of the rms force at 600 K isn't harmonic, so its values at that temperature and above are rough. For Br in ordering F1-1 40% of the rms force isn't harmonic at 300 K, so that element's motion is rough from there. In ordering F1-18 50% of the rms force at 600 K isn't harmonic, so its values at that temperature and above are rough. For Br in ordering F1-18 42% of the rms force isn't harmonic at 300 K, so that element's motion is rough from there. In ordering F1-24 50% of the rms force at 600 K isn't harmonic, so its values at that temperature and above are rough. No separate long-range electric term is added to the phonons, so the splitting of longitudinal from transverse optical modes is missing at Γ and rough near it.
